# Absorption with the atoms in motion: Pd2SCl6, polymorph S2

The nominal charges in Pd2SCl6 are Pd +4, S -2 and Cl -1.

## Absorption with the atoms in motion, of Pd2SCl6 in polymorph S2

Structure: S2 (P-1), 18 atoms

Displacing a supercell's atoms lets light drive transitions that the static crystal forbids, by momentum or by symmetry, and it shifts and smears the allowed ones. So the independent-particle spectrum of the main supercell of 90 atoms, from the calculation of the gap against temperature, is compared at rest and as displaced for 300 K. Each is VASP's, in r²SCAN+rVV10 at the held density, on a 3×3×3 mesh of 14 distinct wave vectors, with Gaussians of 0.1 eV. It is used up to 5.35 eV, within which the empty bands cover every transition. The density comes from one wave vector and the mesh need not have the crystal's symmetry, so directions that should be alike can differ a little.

### At rest

The least gap on the mesh is 1.3502 eV. VASP printed these diagonal components:

```
  frequency dependent IMAGINARY DIELECTRIC FUNCTION (independent particle, no local field effects) density-density
     E(ev)      X         Y         Z
    0.000000    0.000000    0.000000    0.000000
    0.100000    0.000000    0.000000    0.000000
    0.200000    0.000000    0.000000    0.000000
    0.300000    0.000000    0.000000    0.000000
    0.400000    0.000000    0.000000    0.000000
    0.500000    0.000000    0.000000    0.000000
    0.600000    0.000000    0.000000    0.000000
    0.700000    0.000000    0.000000    0.000000
    0.800000    0.000000    0.000000    0.000000
    0.900000    0.000000    0.000000    0.000000
    1.000000    0.000000    0.000000    0.000000
    1.100000    0.000002    0.000002    0.000008
    1.200000    0.000292    0.000460    0.001896
    1.300000    0.009955    0.018513    0.074512
    1.400000    0.071904    0.148348    0.551291
    1.500000    0.147751    0.295670    0.874492
    1.600000    0.205583    0.305504    0.597039
    1.700000    0.305958    0.475062    0.734163
    1.800000    0.531158    0.766496    0.771422
    1.900000    1.120981    1.226184    0.845793
    2.000000    1.729477    1.680021    0.906806
    2.100000    2.366936    1.997580    1.000726
    2.200000    2.629784    1.982731    1.376303
    2.300000    4.190293    2.088319    1.898369
    2.400000    6.056809    2.682857    2.650725
    2.500000    6.101550    2.913944    4.199584
    2.600000    4.736732    3.133023    4.351381
    2.700000    4.046991    4.102151    3.526119
    2.800000    4.247915    5.544357    3.848892
    2.900000    4.352714    5.244418    4.170273
    3.000000    4.555637    4.199377    3.672984
    3.100000    5.430870    3.842360    4.166421
    3.200000    5.429256    3.634643    4.992026
    3.300000    4.935741    3.462560    4.458829
    3.400000    4.854438    3.001632    4.157136
    3.500000    4.705341    2.694807    3.654905
    3.600000    4.306049    2.916961    3.446331
    3.700000    3.948275    3.258269    3.393451
    3.800000    3.570061    3.605854    2.876638
    3.900000    3.463570    3.867780    2.538772
    4.000000    3.579025    4.211998    2.599597
    4.100000    3.840017    4.269389    2.848619
    4.200000    3.905790    4.151832    3.299714
    4.300000    3.804523    4.096938    3.481508
    4.400000    3.773501    3.678927    2.951235
    4.500000    4.428940    3.338435    2.595576
    4.600000    5.349327    3.246205    2.622749
    4.700000    5.947705    3.534593    2.854426
    4.800000    5.676909    3.036402    3.016424
    4.900000    5.113729    2.331906    3.291994
    5.000000    4.544087    2.226561    3.448099
    5.100000    3.854321    2.104266    3.025235
    5.200000    3.974926    1.979355    2.509360
    5.300000    4.387976    2.101939    2.574846
```

### At 300 K, pattern 1, forward

The least gap on the mesh is 1.1679 eV. VASP printed these diagonal components:

```
  frequency dependent IMAGINARY DIELECTRIC FUNCTION (independent particle, no local field effects) density-density
     E(ev)      X         Y         Z
    0.000000   -0.000000   -0.000000   -0.000000
    0.100000    0.000000    0.000000    0.000000
    0.200000    0.000000    0.000000    0.000000
    0.300000    0.000000    0.000000    0.000000
    0.400000    0.000000    0.000000    0.000000
    0.500000    0.000000    0.000000    0.000000
    0.600000    0.000000    0.000000    0.000000
    0.700000    0.000000    0.000000    0.000000
    0.800000    0.000000    0.000000    0.000000
    0.900000    0.000002    0.000004    0.000010
    1.000000    0.000219    0.000543    0.001355
    1.100000    0.004515    0.012218    0.032675
    1.200000    0.027731    0.068006    0.160223
    1.300000    0.109640    0.181739    0.342723
    1.400000    0.269910    0.382105    0.653216
    1.500000    0.415357    0.547813    0.863064
    1.600000    0.523557    0.719358    1.047031
    1.700000    0.843876    1.096731    1.337358
    1.800000    1.469402    1.654792    1.620609
    1.900000    2.253881    2.318177    1.914914
    2.000000    3.054368    2.768428    2.323926
    2.100000    3.707957    2.863208    2.830004
    2.200000    4.467703    3.002732    3.110870
    2.300000    5.377678    3.325824    3.134844
    2.400000    5.601435    3.681041    3.739004
    2.500000    5.109451    3.966588    4.482865
    2.600000    4.806621    4.048398    4.455583
    2.700000    4.739632    4.104087    4.251747
    2.800000    4.761544    3.832291    3.926899
    2.900000    4.730200    3.497367    3.645027
    3.000000    4.943906    3.397259    4.102737
    3.100000    4.986992    3.362018    4.606426
    3.200000    4.898988    3.310805    4.725859
    3.300000    4.749609    3.361224    4.446130
    3.400000    4.685346    3.330151    3.983247
    3.500000    4.688511    3.347278    3.933718
    3.600000    4.674920    3.563481    3.947197
    3.700000    4.672653    3.927326    3.688293
    3.800000    4.585647    4.087663    3.405537
    3.900000    4.412647    4.140773    3.432119
    4.000000    4.195350    4.068298    3.580598
    4.100000    4.120007    3.872134    3.561256
    4.200000    4.307211    3.706390    3.405112
    4.300000    4.475985    3.432593    3.171379
    4.400000    4.411798    3.020754    2.986839
    4.500000    4.464657    2.894961    2.987627
    4.600000    4.704294    2.925055    3.086681
    4.700000    4.907150    2.976943    3.097804
    4.800000    5.001571    2.883560    3.103250
    4.900000    4.835032    2.780184    2.998376
    5.000000    4.400959    2.681800    2.922631
    5.100000    3.975940    2.555935    2.850676
    5.200000    3.600514    2.439737    2.935821
    5.300000    3.303413    2.397505    3.281638
```

### At 300 K, pattern 1, reversed

The least gap on the mesh is 0.9634 eV. VASP printed these diagonal components:

```
  frequency dependent IMAGINARY DIELECTRIC FUNCTION (independent particle, no local field effects) density-density
     E(ev)      X         Y         Z
    0.000000   -0.000000   -0.000000    0.000000
    0.100000    0.000000    0.000000    0.000000
    0.200000    0.000000    0.000000    0.000000
    0.300000    0.000000    0.000000    0.000000
    0.400000    0.000000    0.000000    0.000000
    0.500000    0.000000    0.000000    0.000000
    0.600000    0.000000    0.000000    0.000000
    0.700000    0.000007    0.000001    0.000008
    0.800000    0.000794    0.000168    0.000927
    0.900000    0.013291    0.005051    0.018692
    1.000000    0.045914    0.032527    0.102821
    1.100000    0.078968    0.071712    0.194585
    1.200000    0.140161    0.193168    0.266067
    1.300000    0.225773    0.373961    0.588928
    1.400000    0.354060    0.533409    1.012476
    1.500000    0.483018    0.754450    1.252010
    1.600000    0.645842    1.026039    1.253630
    1.700000    0.859095    1.371840    1.226115
    1.800000    1.424939    1.792804    1.367482
    1.900000    2.276085    2.206767    1.718699
    2.000000    3.133250    2.509521    2.274071
    2.100000    3.706050    2.641241    2.769304
    2.200000    4.102178    2.691432    3.199406
    2.300000    4.686957    2.857790    3.757083
    2.400000    5.448688    3.307442    4.495225
    2.500000    5.577974    3.853087    5.027942
    2.600000    5.313236    4.402330    4.513192
    2.700000    5.246589    4.682008    4.698961
    2.800000    5.220192    4.549011    4.778999
    2.900000    5.350915    4.615824    4.843519
    3.000000    5.462988    4.611527    4.818017
    3.100000    5.310747    4.246752    4.545080
    3.200000    5.129100    3.823795    4.378544
    3.300000    5.098299    3.729664    4.266685
    3.400000    4.938871    3.865089    4.134506
    3.500000    4.718201    4.133706    3.859684
    3.600000    4.381724    4.247461    3.679459
    3.700000    4.107066    4.130324    3.494643
    3.800000    4.064056    4.008806    3.342406
    3.900000    4.230821    3.819027    3.201164
    4.000000    4.381063    3.477181    3.118611
    4.100000    4.441145    3.207850    3.181284
    4.200000    4.609372    3.160642    3.287913
    4.300000    4.667308    3.213408    3.217395
    4.400000    4.699833    3.182592    3.226765
    4.500000    4.927377    2.896178    3.247552
    4.600000    5.189060    2.628354    3.204475
    4.700000    5.245740    2.507608    3.277046
    4.800000    5.249424    2.556351    3.147230
    4.900000    4.952927    2.606251    3.039801
    5.000000    4.249732    2.532649    3.026452
    5.100000    3.715449    2.429791    2.961987
    5.200000    3.643747    2.432598    3.080349
    5.300000    3.774677    2.537694    3.277397
```

### At 300 K, pattern 2, forward

The least gap on the mesh is 1.0659 eV. VASP printed these diagonal components:

```
  frequency dependent IMAGINARY DIELECTRIC FUNCTION (independent particle, no local field effects) density-density
     E(ev)      X         Y         Z
    0.000000   -0.000000   -0.000000   -0.000000
    0.100000    0.000000    0.000000    0.000000
    0.200000    0.000000    0.000000    0.000000
    0.300000    0.000000    0.000000    0.000000
    0.400000    0.000000    0.000000    0.000000
    0.500000    0.000000    0.000000    0.000000
    0.600000    0.000000    0.000000    0.000000
    0.700000    0.000000    0.000000    0.000000
    0.800000    0.000002    0.000001    0.000041
    0.900000    0.000204    0.000096    0.004142
    1.000000    0.005751    0.003084    0.066723
    1.100000    0.040808    0.038108    0.212615
    1.200000    0.108205    0.171215    0.247507
    1.300000    0.220738    0.305518    0.462185
    1.400000    0.323667    0.479795    0.890888
    1.500000    0.430023    0.621482    1.023866
    1.600000    0.733903    0.796560    1.263806
    1.700000    1.208940    1.147708    1.520238
    1.800000    1.605437    1.655804    1.754265
    1.900000    1.903675    2.166780    2.072406
    2.000000    2.556274    2.520935    2.452941
    2.100000    3.738710    2.746238    3.098492
    2.200000    4.860586    3.123076    3.668756
    2.300000    5.450335    3.502589    3.672036
    2.400000    5.454068    3.858515    3.683678
    2.500000    5.297044    4.233270    3.527500
    2.600000    5.197797    4.307185    3.580652
    2.700000    5.180328    4.427280    4.175056
    2.800000    4.881935    4.445219    4.404114
    2.900000    4.810466    4.249750    4.151541
    3.000000    5.103914    4.114105    4.245502
    3.100000    5.289762    4.265548    4.477085
    3.200000    5.202611    4.375023    4.596929
    3.300000    5.140884    4.328681    4.364374
    3.400000    5.298923    4.123073    3.937890
    3.500000    5.406552    3.877180    3.741549
    3.600000    5.132624    3.807497    3.717063
    3.700000    4.850070    3.768659    3.633505
    3.800000    4.488938    3.677705    3.480122
    3.900000    4.150886    3.603174    3.390501
    4.000000    4.131790    3.593176    3.194832
    4.100000    4.217986    3.639916    3.014433
    4.200000    4.438110    3.666671    2.942745
    4.300000    4.512930    3.573990    2.909520
    4.400000    4.563131    3.476967    2.959937
    4.500000    4.782747    3.376705    3.003294
    4.600000    5.276604    3.014429    2.985941
    4.700000    5.325562    2.755924    2.921945
    4.800000    5.041024    2.590183    2.863190
    4.900000    4.814104    2.437890    2.908883
    5.000000    4.630565    2.323743    2.924358
    5.100000    4.382708    2.222016    2.914788
    5.200000    4.085998    2.175234    3.161053
    5.300000    3.770063    2.143976    3.526919
```

### At 300 K, pattern 2, reversed

The least gap on the mesh is 0.6958 eV. VASP printed these diagonal components:

```
  frequency dependent IMAGINARY DIELECTRIC FUNCTION (independent particle, no local field effects) density-density
     E(ev)      X         Y         Z
    0.000000    0.000000   -0.000000   -0.000000
    0.100000    0.000005    0.000004    0.000003
    0.200000    0.000002    0.000001    0.000001
    0.300000    0.000001    0.000001    0.000001
    0.400000    0.000006    0.000003    0.000005
    0.500000    0.000837    0.000421    0.000673
    0.600000    0.019717    0.011165    0.019213
    0.700000    0.081183    0.060108    0.111032
    0.800000    0.092420    0.107612    0.185424
    0.900000    0.061141    0.092887    0.141170
    1.000000    0.078145    0.097491    0.142372
    1.100000    0.096417    0.136145    0.264513
    1.200000    0.155008    0.209591    0.567113
    1.300000    0.230458    0.240576    0.982487
    1.400000    0.286565    0.364916    1.022615
    1.500000    0.464214    0.603081    1.125704
    1.600000    0.726222    0.846360    1.334653
    1.700000    1.066142    1.085008    1.202383
    1.800000    1.579560    1.422414    1.255316
    1.900000    2.166524    1.893823    1.547131
    2.000000    2.768393    2.181660    2.230159
    2.100000    3.669025    2.336862    2.890481
    2.200000    4.879465    2.502446    3.178317
    2.300000    5.448816    2.786525    2.915353
    2.400000    5.475232    3.359871    2.896626
    2.500000    5.554247    3.746589    3.341896
    2.600000    5.623652    3.998942    4.045207
    2.700000    5.447409    4.038519    4.167662
    2.800000    5.149635    3.945916    3.698885
    2.900000    5.086651    3.949755    3.542858
    3.000000    5.386988    4.001886    3.955897
    3.100000    5.317500    3.980024    4.544244
    3.200000    5.016310    3.836278    4.655025
    3.300000    4.976842    3.888890    4.504175
    3.400000    4.772247    3.986821    4.372713
    3.500000    4.516029    3.949747    4.263541
    3.600000    4.398795    3.730145    3.950341
    3.700000    4.336053    3.748258    3.600453
    3.800000    4.356017    3.713323    3.380710
    3.900000    4.207489    3.547559    3.401343
    4.000000    4.002287    3.491629    3.460846
    4.100000    4.059931    3.631917    3.454674
    4.200000    4.347034    3.762120    3.259935
    4.300000    4.507152    3.899989    3.006507
    4.400000    4.572389    3.799449    2.770891
    4.500000    4.809329    3.377296    2.729789
    4.600000    4.970263    2.889757    2.741780
    4.700000    4.989009    2.596505    2.828164
    4.800000    4.745785    2.630087    2.915612
    4.900000    4.465696    2.739704    2.990221
    5.000000    4.146656    2.587466    2.957760
    5.100000    3.908188    2.374080    3.031641
    5.200000    3.746055    2.234959    3.186268
    5.300000    3.542610    2.226627    3.236234
```

### The onset and the weight

VASP's data file has the same curves more finely. Averaged over the three directions, over steps of 0.02 eV, and over each pair of arrangements, they are:

```
E (eV), at rest, pattern 1, pattern 2
0.46 0.0000 0.0000 0.0001
0.48 0.0000 0.0000 0.0001
0.50 0.0000 0.0000 0.0003
0.52 0.0000 0.0000 0.0007
0.54 0.0000 0.0000 0.0015
0.56 0.0000 0.0000 0.0029
0.58 0.0000 0.0000 0.0051
0.60 0.0000 0.0000 0.0084
0.62 0.0000 0.0000 0.0131
0.64 0.0000 0.0000 0.0190
0.66 0.0000 0.0000 0.0261
0.68 0.0000 0.0000 0.0340
0.70 0.0000 0.0000 0.0420
0.72 0.0000 0.0000 0.0496
0.74 0.0000 0.0000 0.0561
0.76 0.0000 0.0001 0.0609
0.78 0.0000 0.0001 0.0636
0.80 0.0000 0.0003 0.0641
0.82 0.0000 0.0007 0.0626
0.84 0.0000 0.0013 0.0596
0.86 0.0000 0.0023 0.0559
0.88 0.0000 0.0039 0.0524
0.90 0.0000 0.0062 0.0500
0.92 0.0000 0.0094 0.0493
0.94 0.0000 0.0135 0.0505
0.96 0.0000 0.0185 0.0536
0.98 0.0000 0.0242 0.0587
1.00 0.0000 0.0306 0.0657
1.02 0.0000 0.0373 0.0747
1.04 0.0000 0.0441 0.0857
1.06 0.0000 0.0509 0.0989
1.08 0.0000 0.0580 0.1142
1.10 0.0000 0.0659 0.1315
1.12 0.0000 0.0753 0.1507
1.14 0.0000 0.0871 0.1714
1.16 0.0001 0.1021 0.1936
1.18 0.0004 0.1206 0.2175
1.20 0.0009 0.1428 0.2433
1.22 0.0022 0.1683 0.2715
1.24 0.0048 0.1971 0.3023
1.26 0.0100 0.2292 0.3357
1.28 0.0193 0.2648 0.3710
1.30 0.0349 0.3040 0.4070
1.32 0.0590 0.3469 0.4424
1.34 0.0937 0.3926 0.4759
1.36 0.1395 0.4401 0.5069
1.38 0.1953 0.4877 0.5352
1.40 0.2572 0.5340 0.5614
1.42 0.3190 0.5778 0.5867
1.44 0.3734 0.6182 0.6129
1.46 0.4136 0.6550 0.6417
1.48 0.4353 0.6885 0.6743
1.50 0.4384 0.7192 0.7117
1.52 0.4264 0.7481 0.7538
1.54 0.4064 0.7763 0.7999
1.56 0.3862 0.8050 0.8490
1.58 0.3726 0.8357 0.8995
1.60 0.3702 0.8695 0.9502
1.62 0.3804 0.9077 1.0004
1.64 0.4022 0.9513 1.0499
1.66 0.4325 1.0013 1.0997
1.68 0.4680 1.0583 1.1510
1.70 0.5050 1.1230 1.2053
1.72 0.5411 1.1954 1.2641
1.74 0.5756 1.2754 1.3278
1.76 0.6098 1.3625 1.3964
1.78 0.6467 1.4561 1.4693
1.80 0.6904 1.5553 1.5456
1.82 0.7444 1.6596 1.6245
1.84 0.8107 1.7682 1.7052
1.86 0.8887 1.8808 1.7877
1.88 0.9749 1.9967 1.8719
1.90 1.0642 2.1148 1.9586
1.92 1.1510 2.2337 2.0483
1.94 1.2315 2.3515 2.1420
1.96 1.3048 2.4659 2.2403
1.98 1.3727 2.5748 2.3436
2.00 1.4389 2.6768 2.4521
2.02 1.5071 2.7712 2.5659
2.04 1.5789 2.8583 2.6855
2.06 1.6527 2.9389 2.8111
2.08 1.7241 3.0145 2.9430
2.10 1.7876 3.0861 3.0801
2.12 1.8396 3.1551 3.2199
2.14 1.8797 3.2225 3.3576
2.16 1.9129 3.2897 3.4872
2.18 1.9484 3.3581 3.6029
2.20 1.9979 3.4293 3.7009
2.22 2.0733 3.5049 3.7800
2.24 2.1834 3.5855 3.8420
2.26 2.3317 3.6713 3.8904
2.28 2.5156 3.7619 3.9293
2.30 2.7266 3.8570 3.9624
2.32 2.9527 3.9562 3.9928
2.34 3.1810 4.0594 4.0228
2.36 3.4013 4.1659 4.0538
2.38 3.6070 4.2735 4.0868
2.40 3.7957 4.3783 4.1214
2.42 3.9664 4.4744 4.1566
2.44 4.1177 4.5555 4.1911
2.46 4.2455 4.6163 4.2236
2.48 4.3430 4.6538 4.2541
2.50 4.4022 4.6685 4.2835
2.52 4.4163 4.6641 4.3134
2.54 4.3831 4.6472 4.3456
2.56 4.3064 4.6249 4.3811
2.58 4.1977 4.6042 4.4193
2.60 4.0741 4.5905 4.4588
2.62 3.9568 4.5864 4.4968
2.64 3.8669 4.5914 4.5301
2.66 3.8216 4.6022 4.5554
2.68 3.8307 4.6135 4.5700
2.70 3.8947 4.6199 4.5719
2.72 4.0042 4.6169 4.5607
2.74 4.1428 4.6025 4.5373
2.76 4.2909 4.5777 4.5039
2.78 4.4298 4.5458 4.4638
2.80 4.5450 4.5117 4.4210
2.82 4.6273 4.4803 4.3797
2.84 4.6726 4.4560 4.3438
2.86 4.6799 4.4420 4.3168
2.88 4.6504 4.4394 4.3014
2.90 4.5875 4.4477 4.2994
2.92 4.4980 4.4649 4.3114
2.94 4.3931 4.4880 4.3367
2.96 4.2881 4.5133 4.3735
2.98 4.2002 4.5369 4.4185
3.00 4.1455 4.5556 4.4681
3.02 4.1354 4.5662 4.5177
3.04 4.1730 4.5668 4.5632
3.06 4.2529 4.5566 4.6010
3.08 4.3613 4.5367 4.6286
3.10 4.4792 4.5094 4.6450
3.12 4.5870 4.4784 4.6509
3.14 4.6682 4.4475 4.6481
3.16 4.7123 4.4198 4.6393
3.18 4.7162 4.3967 4.6272
3.20 4.6835 4.3780 4.6137
3.22 4.6220 4.3616 4.5999
3.24 4.5419 4.3448 4.5858
3.26 4.4537 4.3253 4.5706
3.28 4.3663 4.3019 4.5535
3.30 4.2864 4.2752 4.5338
3.32 4.2172 4.2468 4.5115
3.34 4.1584 4.2190 4.4873
3.36 4.1067 4.1941 4.4625
3.38 4.0568 4.1732 4.4383
3.40 4.0040 4.1564 4.4153
3.42 3.9453 4.1433 4.3935
3.44 3.8805 4.1331 4.3715
3.46 3.8127 4.1251 4.3481
3.48 3.7462 4.1187 4.3218
3.50 3.6856 4.1136 4.2922
3.52 3.6349 4.1092 4.2596
3.54 3.5965 4.1047 4.2248
3.56 3.5716 4.0993 4.1895
3.58 3.5592 4.0920 4.1552
3.60 3.5568 4.0822 4.1229
3.62 3.5599 4.0698 4.0932
3.64 3.5631 4.0551 4.0659
3.66 3.5615 4.0387 4.0402
3.68 3.5517 4.0213 4.0150
3.70 3.5328 4.0034 3.9894
3.72 3.5055 3.9851 3.9628
3.74 3.4717 3.9667 3.9352
3.76 3.4332 3.9486 3.9068
3.78 3.3921 3.9313 3.8781
3.80 3.3511 3.9158 3.8495
3.82 3.3141 3.9029 3.8212
3.84 3.2858 3.8929 3.7934
3.86 3.2712 3.8853 3.7665
3.88 3.2730 3.8790 3.7407
3.90 3.2909 3.8727 3.7170
3.92 3.3212 3.8646 3.6959
3.94 3.3582 3.8537 3.6780
3.96 3.3961 3.8396 3.6636
3.98 3.4313 3.8226 3.6529
4.00 3.4635 3.8035 3.6460
4.02 3.4951 3.7838 3.6430
4.04 3.5292 3.7651 3.6441
4.06 3.5679 3.7493 3.6492
4.08 3.6100 3.7377 3.6580
4.10 3.6524 3.7309 3.6699
4.12 3.6908 3.7291 3.6839
4.14 3.7224 3.7314 3.6986
4.16 3.7472 3.7364 3.7129
4.18 3.7673 3.7419 3.7256
4.20 3.7858 3.7459 3.7359
4.22 3.8039 3.7464 3.7430
4.24 3.8198 3.7420 3.7464
4.26 3.8278 3.7320 3.7461
4.28 3.8208 3.7164 3.7420
4.30 3.7929 3.6962 3.7349
4.32 3.7427 3.6730 3.7255
4.34 3.6749 3.6488 3.7152
4.36 3.5991 3.6256 3.7052
4.38 3.5272 3.6051 3.6968
4.40 3.4692 3.5884 3.6906
4.42 3.4310 3.5759 3.6867
4.44 3.4135 3.5680 3.6846
4.46 3.4141 3.5645 3.6834
4.48 3.4288 3.5652 3.6820
4.50 3.4549 3.5699 3.6798
4.52 3.4911 3.5780 3.6761
4.54 3.5375 3.5885 3.6708
4.56 3.5945 3.6001 3.6640
4.58 3.6623 3.6119 3.6559
4.60 3.7399 3.6229 3.6464
4.62 3.8245 3.6331 3.6352
4.64 3.9116 3.6426 3.6221
4.66 3.9942 3.6518 3.6068
4.68 4.0635 3.6607 3.5892
4.70 4.1103 3.6686 3.5694
4.72 4.1275 3.6744 3.5480
4.74 4.1117 3.6769 3.5258
4.76 4.0649 3.6749 3.5038
4.78 3.9941 3.6681 3.4831
4.80 3.9097 3.6566 3.4645
4.82 3.8225 3.6409 3.4483
4.84 3.7417 3.6211 3.4343
4.86 3.6733 3.5973 3.4213
4.88 3.6198 3.5688 3.4079
4.90 3.5798 3.5351 3.3925
4.92 3.5497 3.4960 3.3737
4.94 3.5235 3.4519 3.3508
4.96 3.4946 3.4040 3.3237
4.98 3.4567 3.3536 3.2936
5.00 3.4053 3.3024 3.2618
5.02 3.3387 3.2520 3.2304
5.04 3.2588 3.2036 3.2013
5.06 3.1702 3.1583 3.1760
5.08 3.0799 3.1174 3.1553
5.10 2.9954 3.0821 3.1392
5.12 2.9234 3.0535 3.1269
5.14 2.8687 3.0329 3.1177
5.16 2.8338 3.0209 3.1103
5.18 2.8189 3.0177 3.1039
5.20 2.8222 3.0225 3.0983
5.22 2.8407 3.0342 3.0932
5.24 2.8716 3.0503 3.0887
5.26 2.9126 3.0680 3.0846
5.28 2.9627 3.0840 3.0803
5.30 3.0223 3.0949 3.0742
5.32 3.0928 3.0975 3.0640
```

Each is summed from zero, a row standing for 0.01 eV on either side, and the table gives the photon energy by which the area reaches each value. Areas are used since the mesh leaves spikes in the curve itself.

| Area under ε₂ from zero (eV) | Reached at rest by (eV) | At 300 K, pattern 1 (eV) | At 300 K, pattern 2 (eV) | Shift (meV) |
| --- | --- | --- | --- | --- |
| 0.01 | 1.384 | 1.143 | 0.827 | −399 ± 158 |
| 0.03 | 1.449 | 1.271 | 1.108 | −260 ± 81 |
| 0.1 | 1.623 | 1.435 | 1.346 | −232 ± 44 |
| 0.3 | 1.919 | 1.681 | 1.626 | −266 ± 28 |
| 1 | 2.305 | 2.044 | 2.034 | −266 ± 5 |
| 3 | 2.806 | 2.560 | 2.560 | −246 ± 1 |

The area in each window, in eV, shows how the motion changes the absorption there.

| Window (eV) | At rest | At 300 K |
| --- | --- | --- |
| 0.5 to 1.0 | 0.0000 | 0.0107 ± 0.0088 |
| 1.0 to 1.5 | 0.0516 | 0.1566 ± 0.0153 |
| 1.5 to 2.0 | 0.3539 | 0.7273 ± 0.0060 |
| 2.0 to 2.5 | 1.3238 | 1.8364 ± 0.0098 |
| 2.5 to 3.0 | 2.1406 | 2.2447 ± 0.0329 |
| 3.0 to 3.5 | 2.1377 | 2.2142 ± 0.0480 |
| 3.5 to 4.0 | 1.7272 | 1.9738 ± 0.0101 |
| 4.0 to 4.5 | 1.8159 | 1.8465 ± 0.0028 |
| 4.5 to 5.0 | 1.8806 | 1.7749 ± 0.0194 |

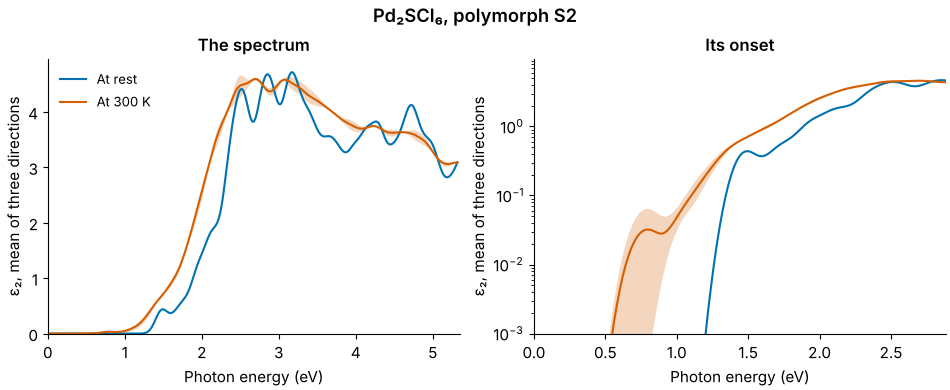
The imaginary part of the permittivity in a supercell of 90 atoms, at rest and displaced as at 300 K, on a linear and a logarithmic scale. The shading spans the two pairs of arrangements. Both curves have the same Gaussian smearing of 0.1 eV.

### Limits

The mesh's least gap at rest is 1.35 eV, against 1.34 eV at the wave vectors where the gap's shift is followed. A mesh this coarse can leave false peaks in either curve, and no finer one was tried.

The smallest areas can follow the smearing's tail and each arrangement's outermost levels, whose least gaps on the mesh are 1.17, 0.96, 1.07 and 0.70 eV. Those depend on the supercell's size, so these shifts aren't the gap's.

Electrons and holes don't interact, the gap is that of r²SCAN+rVV10, and spin–orbit coupling, thermal expansion and polar waves longer than the supercell are left out.

The bars are half the difference between two pairs of arrangements, and at least one in the last digit. They cover sampling alone, and two pairs can agree by chance.

The displacements are those of PET-MAD's harmonic phonons, and DFT's restoring work on them is 1.46 times the harmonic one.

### Wall time and hardware

VASP, r²SCAN+rVV10, self-consistent density and optical spectrum of a supercell of 90 atoms: a median of 99 min of wall time each (84 to 114 over 5 runs, to the nearest minute), on 60 virtual x86-64 CPUs of shared hosts, with one rank on each or on every other one
